# The search for the structures of KV12Ag2Au9O36

The nominal charges in KV12Ag2Au9O36 are K +1, V +5, Ag +1, Au +1 and O -2. A search relaxed 32657 starts, in cells of up to 60 atoms, and found 3245 distinct states, numbered from the lowest. These energies come from a learned interatomic potential, not from DFT, and are for static structures at zero pressure. They are in meV per atom above the lowest state. A structure is given by its space group, its conventional cell in Å and degrees, and one atom of each site, with its Wyckoff position and fractional coordinates. Wave vectors and meshes refer to the primitive cell that was calculated, which isn't always the one printed. An atom's neighbours are those within 1.2 times the distance of its nearest, with each distance scaled by the two atoms' covalent radii, and any within the sum of those radii.

## The course of the search

Of the states, 38 lie within 5 meV/atom of the lowest, 316 within 10, 1651 within 25, 1871 within 50 and 2944 within 100. After the first search, 3 more lineages each began from starts of their own, and then all were merged. Before the merger the first search ended at +10.3 meV/atom, and the others at +2.4, 0.0 and +9.7. No start reached the lowest state directly: it came from changing or reordering another, so a lower state may well exist. Within 50 meV/atom of it, starts reached 1871 states, 1214 of them only once and 247 twice. By the Chao1 estimate about 2969 more in that range were missed.

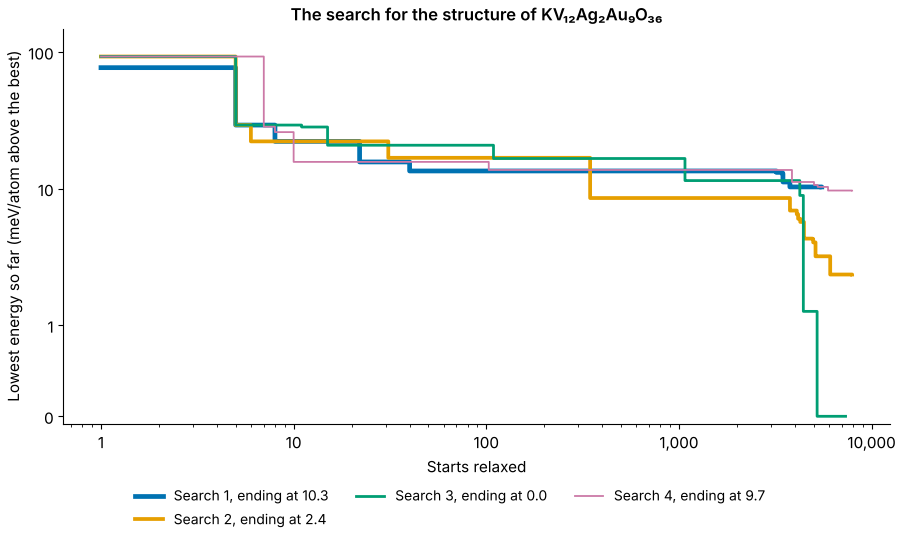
The lowest energy against the number of starts in 4 independent searches, which ended at 10.3, 2.4, 0.0 and 9.7 meV/atom above the lowest state. They were then merged, and 3,960 more starts, not shown, found nothing lower. The energy axis is linear up to 1 meV/atom and logarithmic above.

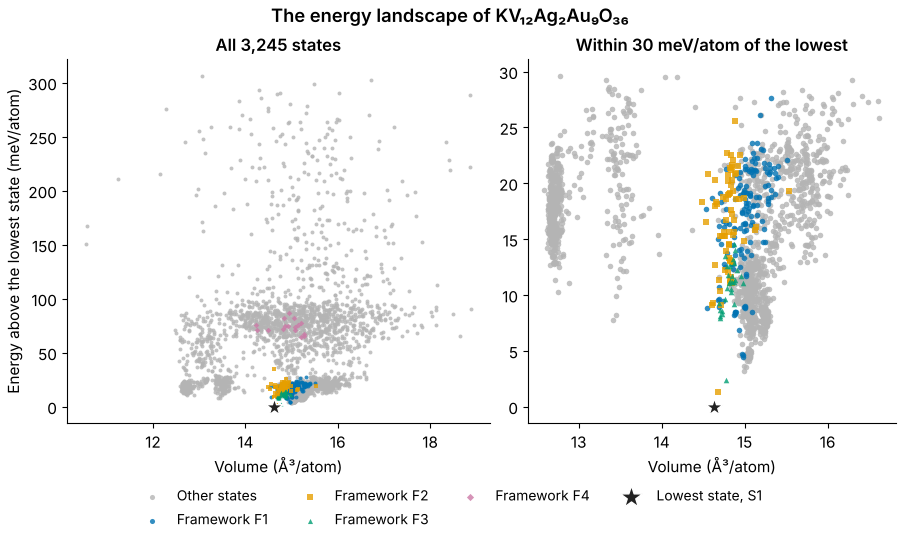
The energy and volume of the 3,245 states that the search relaxed fully, of which 1,734 lie within 30 meV/atom of the lowest. The lowest, S1, has space group P-1 and 14.63 Å³/atom. Only the lower starts were followed to the end, so high states are under-counted. A framework's colour marks any state that loosely matches its geometry, in a cell of any size.

## The low-lying structures

S1, with 60 atoms in the cell that was calculated:
P-1; a 8.321, b 8.322, c 13.331, α 98.1, β 102.4, γ 98.3
K 1f 0.500 0.000 0.500
V 2i 0.669 0.724 0.838
V 2i 0.998 0.945 0.162
V 2i 0.161 0.233 0.341
V 2i 0.503 0.438 0.658
V 2i 0.340 0.385 0.838
V 2i 0.833 0.897 0.342
Ag 2i 0.161 0.660 0.500
Au 2i 0.402 0.903 0.742
Au 1d 0.500 0.000 0.000
Au 2i 0.914 0.424 0.256
Au 2i 0.164 0.660 0.000
Au 2i 0.760 0.259 0.743
O 2i 0.542 0.864 0.876
O 2i 0.268 0.950 0.609
O 2i 0.489 0.540 0.795
O 2i 0.885 0.998 0.065
O 2i 0.455 0.336 0.935
O 2i 0.843 0.794 0.205
O 2i 0.048 0.378 0.389
O 2i 0.780 0.470 0.122
O 2i 0.980 0.054 0.296
O 2i 0.381 0.501 0.567
O 2i 0.956 0.836 0.433
O 2i 0.358 0.276 0.701
O 2i 0.888 0.208 0.877
O 2i 0.624 0.304 0.610
O 2i 0.816 0.880 0.794
O 2i 0.215 0.323 0.064
O 2i 0.310 0.385 0.296
O 2i 0.721 0.819 0.562
K has 6 O at 2.61–2.68 Å; V has 5 O at 1.58–1.97 Å, not counting any longer bonds; Ag has 6 O at 2.50–2.56 Å; Au has 2 O at 2.00–2.01 Å.
Volume 14.63 Å³/atom. Energy 0.0 meV/atom.
By those neighbours, no two K share an anion; the V polyhedra share corners and edges with one another and form chains; the Ag polyhedra share edges with one another and form isolated groups; the Au polyhedra share corners with one another and form isolated groups. All the bonds between cations and anions together form a three-dimensional network.

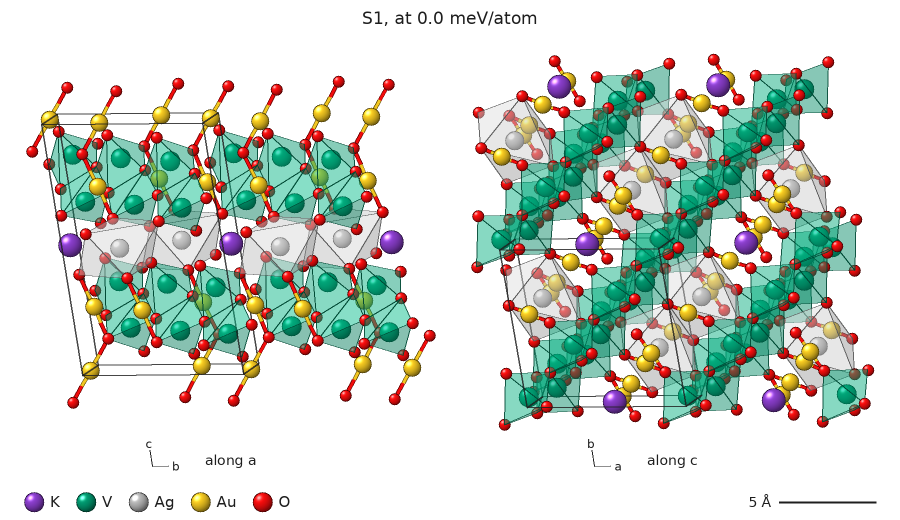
S1, at 0.0 meV/atom, seen along a (left) and along c (right), with its conventional cell outlined. Polyhedra are drawn round V and Ag, and the bonds of K are left out.

S2, with 60 atoms in the cell that was calculated:
P-1; a 8.338, b 8.341, c 13.413, α 94.5, β 106.3, γ 97.8
K 1g 0.000 0.500 0.500
V 2i 0.882 0.846 0.841
V 2i 0.312 0.417 0.340
V 2i 0.544 0.517 0.842
V 2i 0.789 0.816 0.158
V 2i 0.978 0.080 0.340
V 2i 0.358 0.249 0.661
Ag 2i 0.340 0.838 0.500
Au 2i 0.613 0.043 0.734
Au 2i 0.828 0.334 0.000
Au 2i 0.069 0.632 0.266
Au 2i 0.287 0.726 0.732
Au 1d 0.500 0.000 0.000
O 2i 0.761 0.981 0.864
O 2i 0.460 0.111 0.606
O 2i 0.714 0.656 0.805
O 2i 0.001 0.192 0.044
O 2i 0.658 0.479 0.958
O 2i 0.954 0.010 0.196
O 2i 0.222 0.565 0.395
O 2i 0.916 0.686 0.136
O 2i 0.121 0.245 0.298
O 2i 0.554 0.659 0.573
O 2i 0.112 0.005 0.427
O 2i 0.541 0.426 0.705
O 2i 0.428 0.659 0.862
O 2i 0.133 0.793 0.604
O 2i 0.373 0.330 0.805
O 2i 0.672 0.857 0.044
O 2i 0.791 0.904 0.296
O 2i 0.229 0.318 0.569
K has 6 O at 2.61–2.65 Å; V has 5 O at 1.60–1.96 Å, not counting any longer bonds; Ag has 6 O at 2.50–2.53 Å; Au has 2 O at 1.98–2.01 Å.
Volume 14.67 Å³/atom. Energy +1.3 meV/atom.
By those neighbours, no two K share an anion; the V polyhedra share corners and edges with one another and form chains; the Ag polyhedra share edges with one another and form isolated groups; no two Au share an anion. All the bonds between cations and anions together form a three-dimensional network.

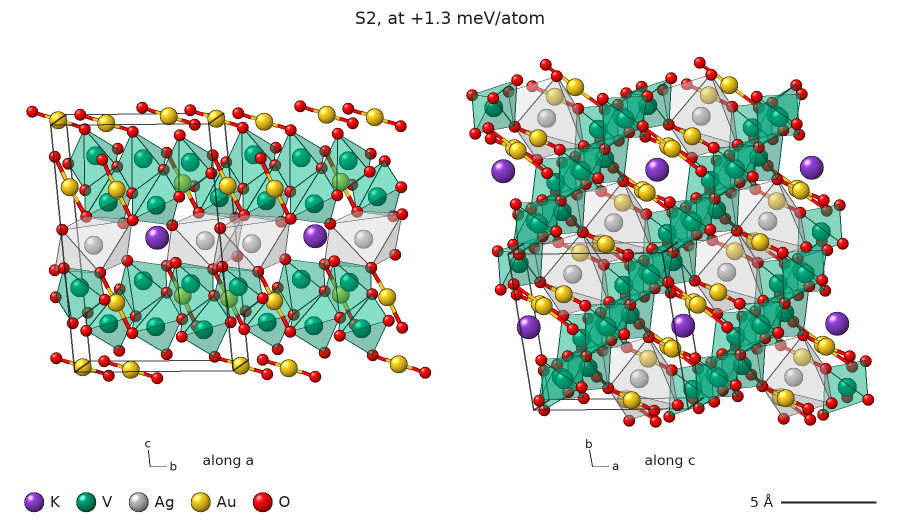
S2, at +1.3 meV/atom, seen along a (left) and along c (right), with its conventional cell outlined. Polyhedra are drawn round V and Ag, and the bonds of K are left out.

S3, with 60 atoms in the cell that was calculated:
P1; a 7.475, b 9.746, c 13.019, α 102.8, β 96.7, γ 103.3
K 0.971 0.497 0.236
V 0.541 0.854 0.525
V 0.622 0.821 0.034
V 0.113 0.788 0.458
V 0.005 0.845 0.967
V 0.202 0.523 0.523
V 0.293 0.489 0.038
V 0.775 0.450 0.457
V 0.668 0.512 0.963
V 0.876 0.188 0.523
V 0.960 0.153 0.040
V 0.451 0.114 0.452
V 0.340 0.182 0.972
Ag 0.305 0.834 0.231
Ag 0.633 0.158 0.233
Au 0.517 0.985 0.755
Au 0.480 0.512 0.253
Au 0.182 0.145 0.743
Au 0.184 0.649 0.751
Au 0.135 0.155 0.251
Au 0.850 0.816 0.742
Au 0.848 0.311 0.750
Au 0.808 0.842 0.253
Au 0.507 0.472 0.737
O 0.638 0.763 0.443
O 0.471 0.860 0.957
O 0.028 0.880 0.547
O 0.144 0.815 0.057
O 0.649 0.869 0.657
O 0.287 0.578 0.170
O 0.010 0.782 0.331
O 0.373 0.099 0.842
O 0.344 0.915 0.447
O 0.776 0.705 0.957
O 0.315 0.719 0.527
O 0.846 0.956 0.032
O 0.291 0.433 0.435
O 0.138 0.522 0.958
O 0.681 0.534 0.545
O 0.815 0.485 0.049
O 0.312 0.531 0.653
O 0.930 0.215 0.172
O 0.669 0.437 0.329
O 0.043 0.767 0.838
O 0.002 0.587 0.451
O 0.443 0.373 0.963
O 0.979 0.386 0.527
O 0.514 0.626 0.031
O 0.975 0.100 0.440
O 0.810 0.193 0.961
O 0.360 0.206 0.537
O 0.487 0.157 0.061
O 0.985 0.199 0.655
O 0.606 0.897 0.168
O 0.345 0.095 0.321
O 0.700 0.425 0.834
O 0.677 0.245 0.443
O 0.116 0.041 0.966
O 0.652 0.051 0.525
O 0.185 0.295 0.043
K has 6 O at 2.54–2.71 Å; V has 5 O at 1.58–1.99 Å, not counting any longer bonds; Ag has 6 O at 2.38–2.72 Å; Au has 2 O at 1.99–2.01 Å.
Volume 14.77 Å³/atom. Energy +2.4 meV/atom.
By those neighbours, no two K share an anion; the V polyhedra share corners and edges with one another and form chains; the Ag polyhedra share edges with one another and form isolated groups; the Au polyhedra share corners with one another and form isolated groups and chains. All the bonds between cations and anions together form a three-dimensional network.

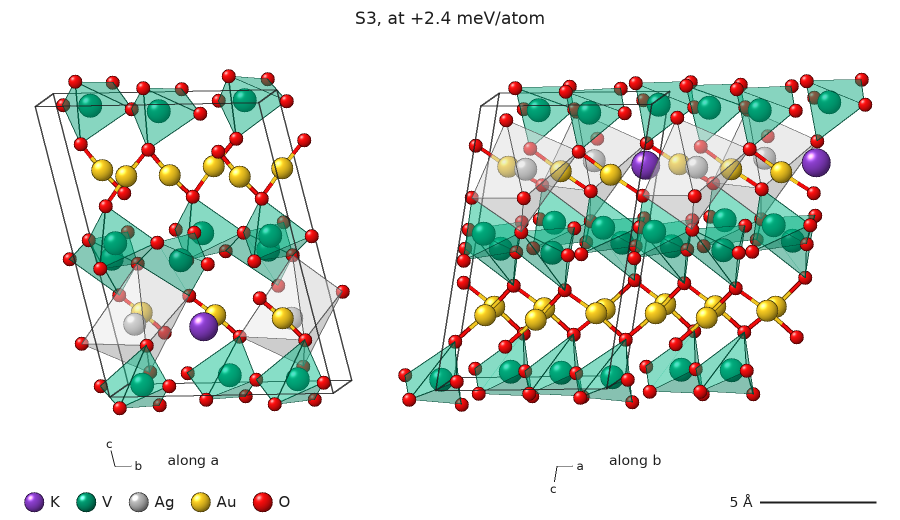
S3, at +2.4 meV/atom, seen along a (left) and along b (right), with its conventional cell outlined. Polyhedra are drawn round V and Ag, and the bonds of K are left out.

S4, with 60 atoms in the cell that was calculated:
P1; a 7.490, b 9.813, c 13.017, α 100.3, β 97.1, γ 104.0
K 0.734 0.695 0.740
V 0.545 0.871 0.531
V 0.647 0.825 0.029
V 0.120 0.806 0.473
V 0.044 0.853 0.976
V 0.211 0.546 0.546
V 0.310 0.489 0.030
V 0.788 0.466 0.471
V 0.692 0.521 0.961
V 0.881 0.201 0.525
V 0.986 0.156 0.039
V 0.458 0.128 0.452
V 0.370 0.191 0.973
Ag 0.200 0.305 0.295
Ag 0.452 0.353 0.706
Au 0.524 0.009 0.750
Au 0.494 0.532 0.256
Au 0.136 0.672 0.248
Au 0.166 0.145 0.747
Au 0.210 0.669 0.767
Au 0.823 0.361 0.244
Au 0.841 0.319 0.751
Au 0.797 0.832 0.255
Au 0.471 0.009 0.237
O 0.635 0.769 0.456
O 0.510 0.868 0.945
O 0.032 0.900 0.554
O 0.172 0.805 0.063
O 0.658 0.898 0.660
O 0.289 0.571 0.162
O 0.000 0.781 0.342
O 0.375 0.109 0.840
O 0.341 0.936 0.459
O 0.800 0.716 0.956
O 0.318 0.741 0.544
O 0.877 0.961 0.042
O 0.299 0.460 0.458
O 0.152 0.510 0.947
O 0.673 0.528 0.554
O 0.833 0.487 0.048
O 0.330 0.549 0.671
O 0.949 0.237 0.160
O 0.695 0.476 0.340
O 0.081 0.790 0.852
O 0.006 0.614 0.485
O 0.461 0.381 0.955
O 0.986 0.402 0.545
O 0.530 0.629 0.025
O 0.995 0.134 0.444
O 0.854 0.185 0.945
O 0.374 0.222 0.539
O 0.535 0.169 0.052
O 0.966 0.196 0.659
O 0.609 0.886 0.159
O 0.347 0.130 0.328
O 0.716 0.449 0.832
O 0.688 0.267 0.450
O 0.160 0.050 0.986
O 0.659 0.057 0.511
O 0.220 0.298 0.047
K has 6 O at 2.56–2.96 Å; V has 5 O at 1.58–2.00 Å, not counting any longer bonds; Ag has 3 O at 2.25–2.41 Å; Au has 2 O at 1.98–2.02 Å.
Volume 14.99 Å³/atom. Energy +3.2 meV/atom.
By those neighbours, no two K share an anion; the V polyhedra share corners and edges with one another and form chains; no two Ag share an anion; the Au polyhedra share corners with one another and form isolated groups. All the bonds between cations and anions together form a three-dimensional network.

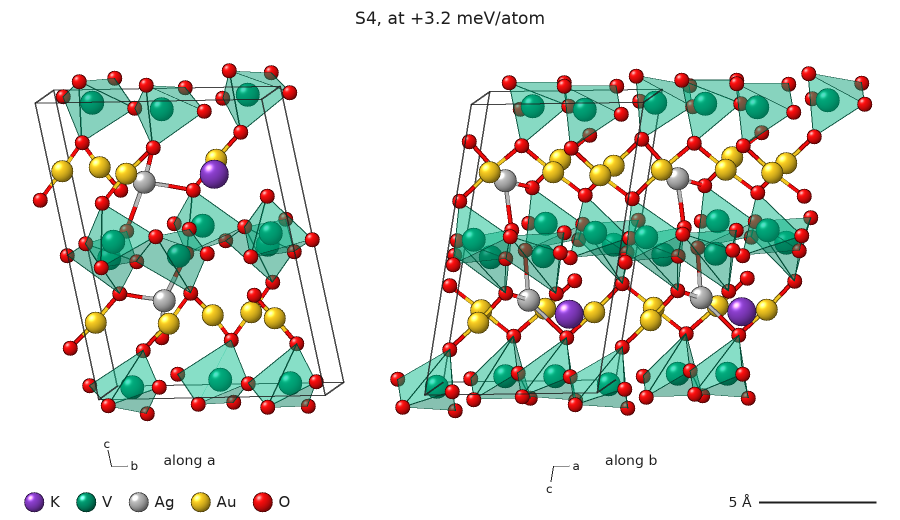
S4, at +3.2 meV/atom, seen along a (left) and along b (right), with its conventional cell outlined. Polyhedra are drawn round V, and the bonds of K are left out.

S5, with 60 atoms in the cell that was calculated:
P1; a 7.536, b 9.887, c 12.982, α 100.9, β 97.9, γ 104.8
K 0.708 0.695 0.737
V 0.554 0.882 0.531
V 0.633 0.819 0.027
V 0.128 0.813 0.471
V 0.028 0.846 0.974
V 0.219 0.558 0.547
V 0.295 0.479 0.027
V 0.796 0.475 0.467
V 0.674 0.517 0.958
V 0.898 0.212 0.520
V 0.981 0.149 0.043
V 0.470 0.137 0.455
V 0.362 0.184 0.976
Ag 0.199 0.307 0.305
Ag 0.874 0.267 0.793
Au 0.526 0.013 0.753
Au 0.491 0.530 0.253
Au 0.137 0.674 0.244
Au 0.181 0.148 0.741
Au 0.201 0.681 0.765
Au 0.823 0.359 0.242
Au 0.796 0.831 0.253
Au 0.469 0.005 0.238
Au 0.536 0.327 0.694
O 0.639 0.779 0.456
O 0.498 0.867 0.945
O 0.037 0.903 0.551
O 0.156 0.795 0.058
O 0.668 0.914 0.662
O 0.281 0.566 0.159
O 0.008 0.787 0.337
O 0.370 0.102 0.843
O 0.350 0.948 0.462
O 0.780 0.711 0.950
O 0.327 0.753 0.543
O 0.867 0.955 0.042
O 0.313 0.470 0.463
O 0.128 0.485 0.940
O 0.688 0.544 0.549
O 0.820 0.494 0.050
O 0.333 0.570 0.674
O 0.950 0.231 0.165
O 0.697 0.477 0.334
O 0.060 0.789 0.848
O 0.016 0.620 0.477
O 0.448 0.374 0.958
O 0.993 0.414 0.544
O 0.508 0.623 0.017
O 0.002 0.151 0.431
O 0.847 0.182 0.948
O 0.389 0.236 0.545
O 0.529 0.168 0.057
O 0.995 0.200 0.645
O 0.600 0.881 0.158
O 0.353 0.129 0.330
O 0.701 0.432 0.834
O 0.692 0.277 0.451
O 0.152 0.045 0.990
O 0.670 0.066 0.506
O 0.213 0.292 0.050
K has 5 O at 2.58–2.72 Å; V has 5 O at 1.58–2.00 Å, not counting any longer bonds; Ag has 3 or 4 O at 2.26–2.71 Å (uncounted ones from 2.77); Au has 2 O at 1.97–2.01 Å.
Volume 15.02 Å³/atom. Energy +3.5 meV/atom.
By those neighbours, no two K share an anion; the V polyhedra share corners and edges with one another and form chains; no two Ag share an anion; the Au polyhedra share corners with one another and form isolated groups. All the bonds between cations and anions together form a three-dimensional network.

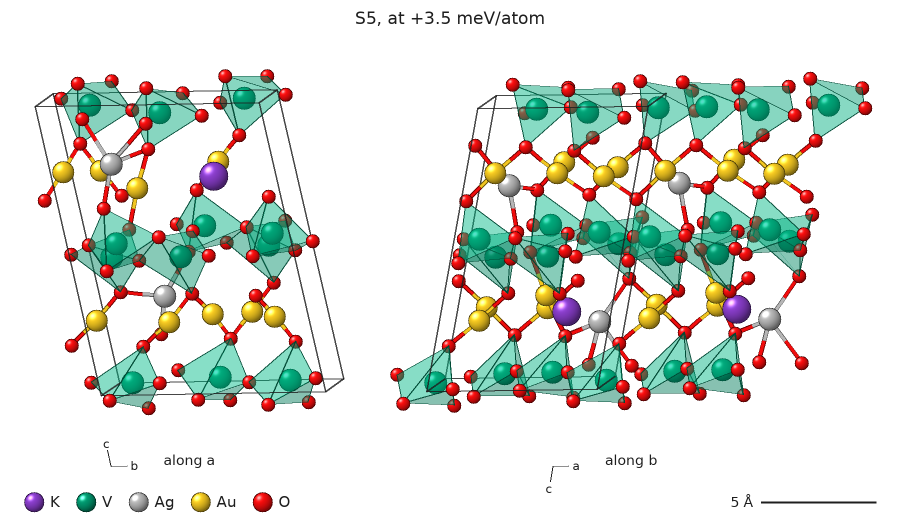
S5, at +3.5 meV/atom, seen along a (left) and along b (right), with its conventional cell outlined. Polyhedra are drawn round V, and the bonds of K are left out.

S6, with 60 atoms in the cell that was calculated:
P1; a 7.481, b 9.792, c 13.222, α 102.7, β 97.9, γ 103.7
K 0.396 0.858 0.751
V 0.570 0.860 0.523
V 0.981 0.152 0.025
V 0.133 0.796 0.465
V 0.370 0.178 0.970
V 0.228 0.535 0.532
V 0.650 0.815 0.027
V 0.799 0.462 0.469
V 0.026 0.843 0.955
V 0.893 0.203 0.531
V 0.329 0.487 0.045
V 0.467 0.123 0.464
V 0.706 0.513 0.974
Ag 0.173 0.766 0.207
Ag 0.161 0.542 0.791
Au 0.847 0.310 0.755
Au 0.487 0.512 0.260
Au 0.518 0.480 0.746
Au 0.806 0.329 0.242
Au 0.146 0.170 0.250
Au 0.205 0.169 0.751
Au 0.831 0.857 0.256
Au 0.493 0.018 0.240
Au 0.870 0.812 0.734
O 0.654 0.769 0.436
O 0.838 0.190 0.943
O 0.063 0.890 0.558
O 0.510 0.129 0.047
O 0.996 0.212 0.664
O 0.299 0.570 0.168
O 0.015 0.793 0.343
O 0.704 0.421 0.840
O 0.360 0.926 0.455
O 0.134 0.039 0.956
O 0.339 0.730 0.532
O 0.211 0.291 0.038
O 0.310 0.438 0.448
O 0.484 0.826 0.943
O 0.705 0.549 0.552
O 0.172 0.814 0.044
O 0.681 0.871 0.647
O 0.949 0.218 0.156
O 0.681 0.446 0.339
O 0.401 0.119 0.842
O 0.022 0.599 0.464
O 0.800 0.702 0.956
O 0.001 0.403 0.543
O 0.863 0.953 0.017
O 0.995 0.121 0.450
O 0.187 0.524 0.958
O 0.380 0.208 0.552
O 0.873 0.498 0.055
O 0.337 0.553 0.662
O 0.641 0.908 0.158
O 0.352 0.121 0.335
O 0.060 0.761 0.831
O 0.692 0.263 0.462
O 0.494 0.378 0.987
O 0.673 0.060 0.528
O 0.560 0.628 0.047
K has 6 O at 2.56–2.89 Å; V has 5 O at 1.58–2.00 Å, not counting any longer bonds; Ag has 3 O at 2.24–2.41 Å; Au has 2 O at 1.97–2.02 Å.
Volume 14.99 Å³/atom. Energy +3.7 meV/atom.
By those neighbours, no two K share an anion; the V polyhedra share corners and edges with one another and form chains; no two Ag share an anion; the Au polyhedra share corners with one another and form isolated groups. All the bonds between cations and anions together form a three-dimensional network.

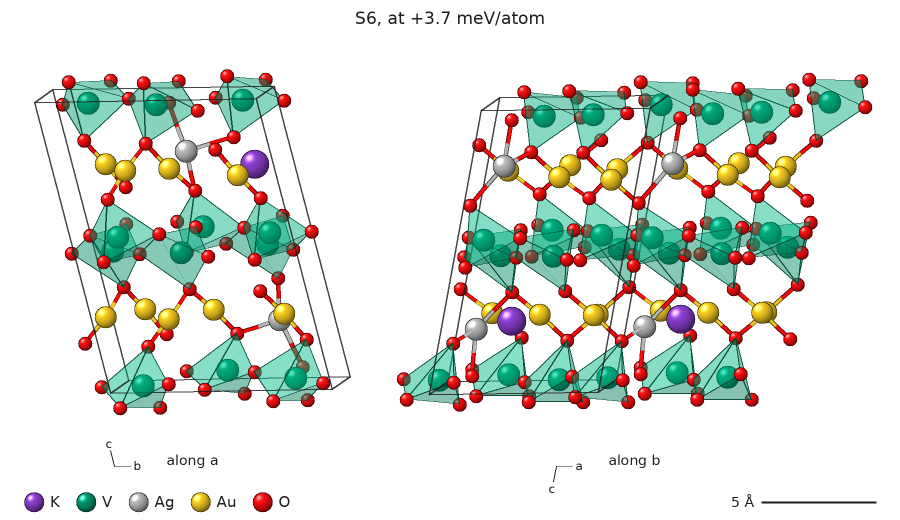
S6, at +3.7 meV/atom, seen along a (left) and along b (right), with its conventional cell outlined. Polyhedra are drawn round V, and the bonds of K are left out.

S7, with 60 atoms in the cell that was calculated:
P1; a 7.491, b 9.819, c 13.241, α 102.7, β 97.9, γ 103.9
K 0.086 0.524 0.762
V 0.560 0.867 0.526
V 0.647 0.816 0.025
V 0.132 0.791 0.462
V 0.030 0.845 0.962
V 0.234 0.528 0.525
V 0.324 0.483 0.037
V 0.801 0.466 0.471
V 0.699 0.512 0.962
V 0.893 0.207 0.537
V 0.993 0.153 0.039
V 0.466 0.128 0.470
V 0.372 0.178 0.972
Ag 0.163 0.755 0.203
Ag 0.808 0.214 0.785
Au 0.510 0.973 0.752
Au 0.493 0.518 0.257
Au 0.186 0.149 0.747
Au 0.807 0.332 0.248
Au 0.153 0.172 0.258
Au 0.863 0.830 0.745
Au 0.821 0.846 0.253
Au 0.492 0.012 0.243
Au 0.542 0.483 0.737
O 0.670 0.791 0.447
O 0.498 0.845 0.941
O 0.061 0.882 0.554
O 0.177 0.803 0.042
O 0.654 0.874 0.659
O 0.306 0.571 0.162
O 0.013 0.788 0.340
O 0.376 0.090 0.838
O 0.362 0.927 0.454
O 0.801 0.706 0.955
O 0.342 0.720 0.517
O 0.874 0.957 0.030
O 0.304 0.426 0.437
O 0.162 0.498 0.952
O 0.719 0.563 0.555
O 0.854 0.493 0.049
O 0.356 0.543 0.648
O 0.957 0.223 0.167
O 0.678 0.449 0.342
O 0.060 0.781 0.836
O 0.023 0.595 0.461
O 0.478 0.369 0.966
O 0.003 0.406 0.545
O 0.541 0.623 0.028
O 0.978 0.118 0.451
O 0.852 0.193 0.955
O 0.365 0.206 0.552
O 0.525 0.144 0.050
O 0.001 0.219 0.666
O 0.629 0.896 0.157
O 0.359 0.120 0.338
O 0.728 0.431 0.835
O 0.688 0.272 0.473
O 0.146 0.043 0.972
O 0.666 0.069 0.543
O 0.226 0.290 0.049
K has 6 O at 2.56–2.98 Å; V has 5 O at 1.58–2.01 Å, not counting any longer bonds; Ag has 3 O at 2.26–2.34 Å; Au has 2 O at 1.98–2.01 Å.
Volume 15.06 Å³/atom. Energy +4.0 meV/atom.
By those neighbours, no two K share an anion; the V polyhedra share corners and edges with one another and form chains; no two Ag share an anion; the Au polyhedra share corners with one another and form isolated groups. All the bonds between cations and anions together form a three-dimensional network.

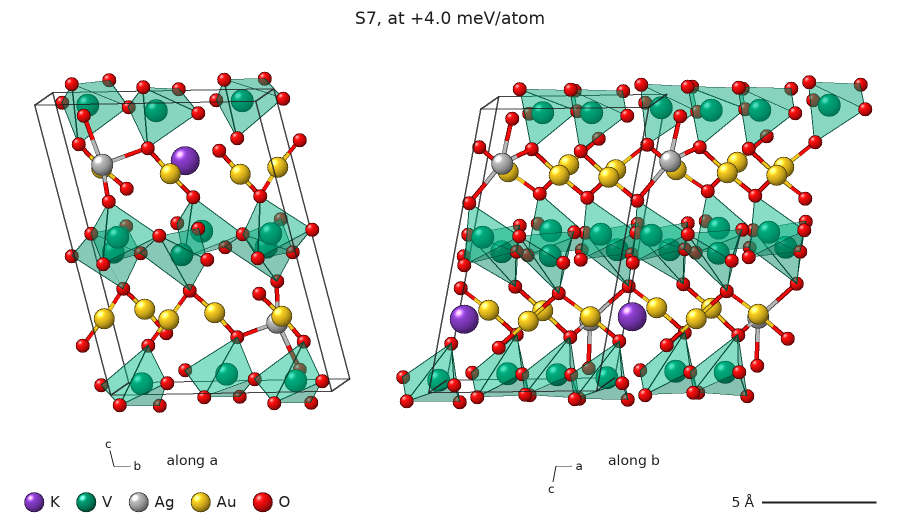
S7, at +4.0 meV/atom, seen along a (left) and along b (right), with its conventional cell outlined. Polyhedra are drawn round V, and the bonds of K are left out.

S8, with 60 atoms in the cell that was calculated:
P1; a 7.530, b 9.728, c 13.222, α 102.2, β 98.4, γ 103.4
K 0.902 0.948 0.740
V 0.461 0.865 0.531
V 0.226 0.482 0.029
V 0.038 0.794 0.460
V 0.606 0.506 0.970
V 0.128 0.533 0.532
V 0.891 0.147 0.030
V 0.706 0.464 0.472
V 0.268 0.172 0.963
V 0.798 0.200 0.536
V 0.565 0.818 0.035
V 0.374 0.128 0.465
V 0.949 0.837 0.974
Ag 0.231 0.231 0.717
Ag 0.616 0.798 0.290
Au 0.417 0.980 0.749
Au 0.071 0.190 0.253
Au 0.721 0.340 0.245
Au 0.114 0.658 0.761
Au 0.398 0.015 0.242
Au 0.782 0.324 0.756
Au 0.384 0.500 0.255
Au 0.048 0.666 0.242
Au 0.457 0.505 0.747
O 0.569 0.778 0.454
O 0.079 0.517 0.947
O 0.956 0.889 0.546
O 0.744 0.461 0.052
O 0.554 0.871 0.659
O 0.870 0.235 0.159
O 0.586 0.447 0.341
O 0.277 0.094 0.833
O 0.264 0.931 0.457
O 0.373 0.368 0.955
O 0.237 0.723 0.523
O 0.455 0.619 0.041
O 0.215 0.437 0.450
O 0.740 0.170 0.942
O 0.618 0.554 0.556
O 0.419 0.144 0.047
O 0.253 0.558 0.663
O 0.534 0.897 0.158
O 0.268 0.128 0.336
O 0.966 0.756 0.849
O 0.925 0.597 0.463
O 0.041 0.033 0.959
O 0.909 0.400 0.542
O 0.115 0.286 0.030
O 0.886 0.111 0.451
O 0.422 0.842 0.944
O 0.278 0.215 0.548
O 0.106 0.819 0.061
O 0.911 0.205 0.664
O 0.195 0.554 0.160
O 0.917 0.780 0.334
O 0.640 0.441 0.839
O 0.597 0.267 0.468
O 0.726 0.701 0.979
O 0.572 0.063 0.536
O 0.791 0.956 0.039
K has 6 O at 2.56–2.87 Å; V has 5 O at 1.58–2.00 Å, not counting any longer bonds; Ag has 3 O at 2.24–2.34 Å; Au has 2 O at 1.97–2.02 Å.
Volume 15.03 Å³/atom. Energy +4.1 meV/atom.
By those neighbours, no two K share an anion; the V polyhedra share corners and edges with one another and form chains; no two Ag share an anion; the Au polyhedra share corners with one another and form isolated groups. All the bonds between cations and anions together form a three-dimensional network.

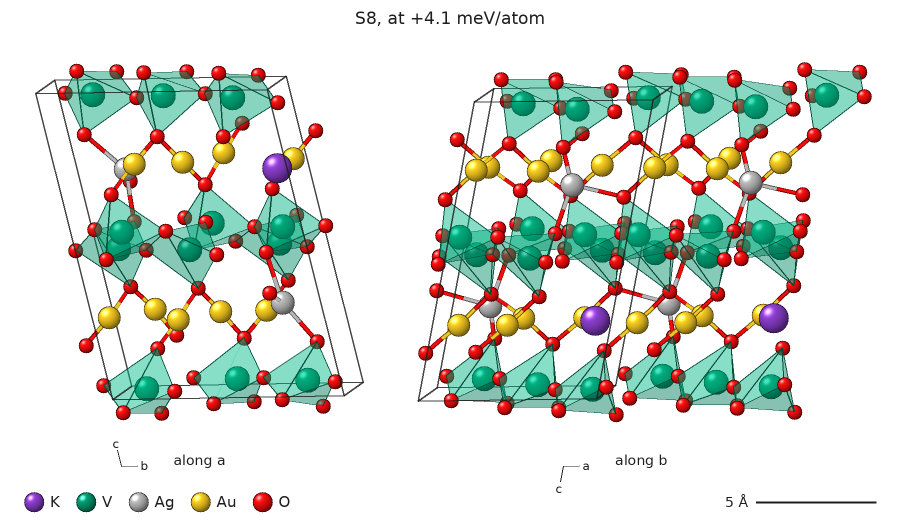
S8, at +4.1 meV/atom, seen along a (left) and along b (right), with its conventional cell outlined. Polyhedra are drawn round V, and the bonds of K are left out.

S9, with 60 atoms in the cell that was calculated:
P1; a 7.525, b 9.730, c 13.117, α 101.2, β 97.1, γ 103.4
K 0.350 0.873 0.239
V 0.557 0.868 0.529
V 0.653 0.818 0.032
V 0.136 0.802 0.466
V 0.029 0.841 0.961
V 0.225 0.534 0.532
V 0.319 0.486 0.037
V 0.803 0.471 0.471
V 0.696 0.510 0.966
V 0.889 0.204 0.534
V 0.986 0.150 0.032
V 0.465 0.140 0.471
V 0.369 0.178 0.972
Ag 0.008 0.579 0.217
Ag 0.336 0.721 0.791
Au 0.546 0.995 0.755
Au 0.483 0.509 0.256
Au 0.204 0.151 0.747
Au 0.802 0.324 0.247
Au 0.153 0.178 0.260
Au 0.873 0.822 0.742
Au 0.861 0.311 0.756
Au 0.844 0.848 0.251
Au 0.527 0.479 0.741
O 0.646 0.781 0.443
O 0.493 0.852 0.955
O 0.044 0.891 0.549
O 0.168 0.804 0.047
O 0.671 0.878 0.659
O 0.291 0.566 0.164
O 0.040 0.791 0.336
O 0.403 0.105 0.842
O 0.362 0.935 0.458
O 0.801 0.702 0.958
O 0.334 0.734 0.536
O 0.872 0.954 0.024
O 0.310 0.446 0.444
O 0.175 0.518 0.951
O 0.712 0.563 0.553
O 0.847 0.479 0.048
O 0.338 0.541 0.656
O 0.949 0.215 0.163
O 0.682 0.450 0.340
O 0.065 0.770 0.835
O 0.024 0.603 0.461
O 0.475 0.373 0.968
O 0.999 0.404 0.541
O 0.546 0.623 0.037
O 0.980 0.121 0.447
O 0.845 0.190 0.950
O 0.370 0.218 0.560
O 0.513 0.146 0.057
O 0.000 0.203 0.662
O 0.647 0.897 0.161
O 0.360 0.138 0.347
O 0.716 0.427 0.837
O 0.692 0.277 0.472
O 0.144 0.040 0.964
O 0.667 0.065 0.533
O 0.212 0.290 0.041
K has 6 O at 2.56–2.87 Å; V has 5 O at 1.58–2.00 Å, not counting any longer bonds; Ag has 3 O at 2.25–2.35 Å; Au has 2 O at 1.97–2.02 Å.
Volume 15.04 Å³/atom. Energy +4.3 meV/atom.
By those neighbours, no two K share an anion; the V polyhedra share corners and edges with one another and form chains; no two Ag share an anion; the Au polyhedra share corners with one another and form isolated groups. All the bonds between cations and anions together form a three-dimensional network.

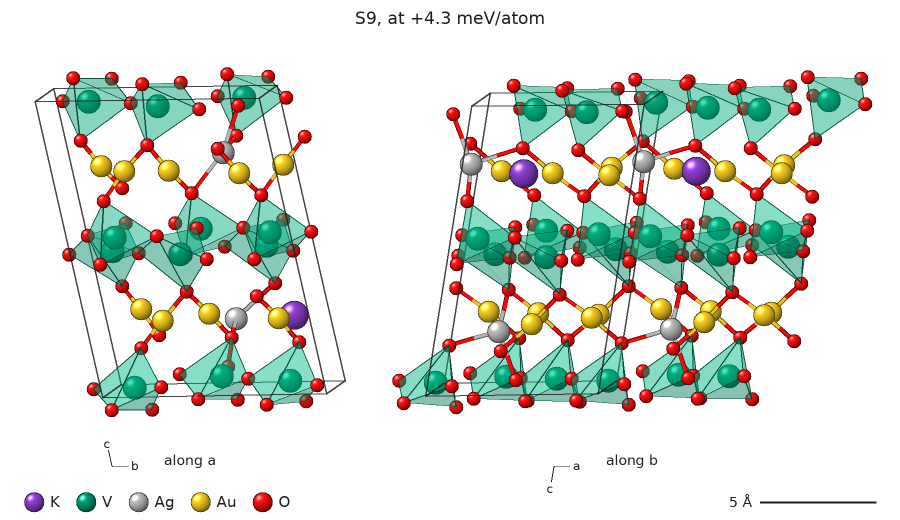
S9, at +4.3 meV/atom, seen along a (left) and along b (right), with its conventional cell outlined. Polyhedra are drawn round V, and the bonds of K are left out.

S10, with 60 atoms in the cell that was calculated:
P1; a 7.511, b 9.786, c 13.275, α 102.8, β 98.1, γ 103.9
K 0.915 0.465 0.236
V 0.542 0.866 0.529
V 0.630 0.817 0.024
V 0.115 0.787 0.458
V 0.004 0.839 0.953
V 0.206 0.528 0.526
V 0.309 0.485 0.037
V 0.774 0.470 0.474
V 0.682 0.513 0.964
V 0.869 0.204 0.532
V 0.968 0.151 0.027
V 0.444 0.125 0.467
V 0.351 0.175 0.969
Ag 0.192 0.781 0.208
Ag 0.943 0.854 0.700
Au 0.522 0.991 0.752
Au 0.462 0.516 0.263
Au 0.191 0.157 0.744
Au 0.185 0.649 0.750
Au 0.139 0.161 0.246
Au 0.852 0.317 0.755
Au 0.824 0.848 0.250
Au 0.496 0.020 0.243
Au 0.504 0.470 0.740
O 0.645 0.784 0.449
O 0.465 0.840 0.948
O 0.030 0.879 0.544
O 0.143 0.809 0.043
O 0.652 0.880 0.658
O 0.275 0.564 0.163
O 0.005 0.773 0.330
O 0.381 0.103 0.838
O 0.339 0.923 0.453
O 0.770 0.701 0.945
O 0.317 0.722 0.525
O 0.843 0.951 0.011
O 0.291 0.432 0.443
O 0.161 0.512 0.951
O 0.718 0.574 0.568
O 0.849 0.504 0.049
O 0.320 0.539 0.656
O 0.944 0.211 0.156
O 0.649 0.460 0.354
O 0.039 0.760 0.831
O 0.005 0.589 0.452
O 0.468 0.373 0.972
O 0.982 0.397 0.532
O 0.535 0.627 0.038
O 0.947 0.110 0.444
O 0.824 0.200 0.952
O 0.337 0.203 0.546
O 0.493 0.140 0.053
O 0.992 0.212 0.660
O 0.637 0.909 0.158
O 0.346 0.117 0.334
O 0.697 0.421 0.836
O 0.664 0.273 0.474
O 0.119 0.036 0.954
O 0.645 0.067 0.538
O 0.202 0.288 0.038
K has 6 O at 2.55–3.01 Å; V has 5 O at 1.58–2.00 Å, not counting any longer bonds; Ag has 3 O at 2.25–2.33 Å; Au has 2 O at 1.98–2.01 Å.
Volume 15.06 Å³/atom. Energy +4.3 meV/atom.
By those neighbours, no two K share an anion; the V polyhedra share corners and edges with one another and form chains; no two Ag share an anion; the Au polyhedra share corners with one another and form isolated groups. All the bonds between cations and anions together form a three-dimensional network.

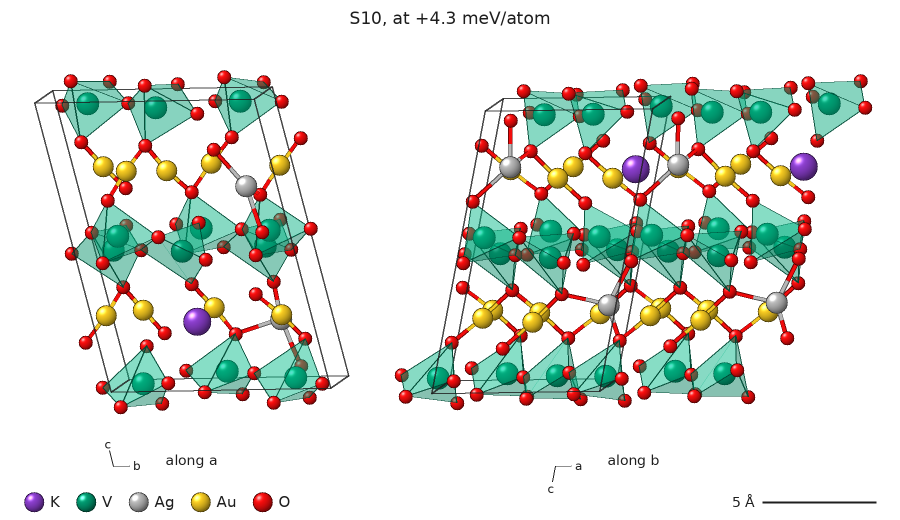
S10, at +4.3 meV/atom, seen along a (left) and along b (right), with its conventional cell outlined. Polyhedra are drawn round V, and the bonds of K are left out.

S11, with 60 atoms in the cell that was calculated:
P1; a 7.535, b 9.716, c 13.088, α 100.8, β 97.1, γ 103.4
K 0.016 0.547 0.243
V 0.547 0.871 0.535
V 0.650 0.822 0.030
V 0.122 0.814 0.474
V 0.034 0.849 0.970
V 0.214 0.540 0.529
V 0.310 0.489 0.028
V 0.794 0.470 0.462
V 0.690 0.515 0.964
V 0.881 0.203 0.528
V 0.983 0.156 0.035
V 0.462 0.140 0.470
V 0.358 0.181 0.960
Ag 0.659 0.057 0.790
Ag 0.660 0.254 0.208
Au 0.501 0.517 0.247
Au 0.196 0.157 0.741
Au 0.189 0.648 0.754
Au 0.145 0.179 0.254
Au 0.859 0.817 0.744
Au 0.873 0.332 0.752
Au 0.816 0.852 0.260
Au 0.466 0.996 0.245
Au 0.528 0.489 0.741
O 0.628 0.786 0.444
O 0.518 0.865 0.944
O 0.023 0.890 0.560
O 0.181 0.816 0.054
O 0.663 0.872 0.658
O 0.302 0.565 0.157
O 0.021 0.813 0.349
O 0.388 0.106 0.835
O 0.349 0.951 0.479
O 0.808 0.710 0.967
O 0.322 0.737 0.539
O 0.880 0.960 0.041
O 0.305 0.458 0.441
O 0.154 0.524 0.951
O 0.696 0.553 0.545
O 0.823 0.474 0.051
O 0.319 0.536 0.658
O 0.954 0.235 0.162
O 0.700 0.462 0.332
O 0.055 0.769 0.839
O 0.018 0.608 0.459
O 0.464 0.377 0.956
O 0.990 0.400 0.529
O 0.533 0.627 0.024
O 0.972 0.115 0.444
O 0.831 0.185 0.951
O 0.377 0.238 0.551
O 0.510 0.148 0.043
O 0.998 0.215 0.657
O 0.613 0.889 0.161
O 0.343 0.119 0.338
O 0.728 0.444 0.835
O 0.684 0.268 0.454
O 0.136 0.042 0.963
O 0.660 0.073 0.540
O 0.203 0.291 0.031
K has 6 O at 2.53–2.93 Å; V has 5 O at 1.58–2.00 Å, not counting any longer bonds; Ag has 3 O at 2.25–2.41 Å; Au has 2 O at 1.97–2.02 Å.
Volume 15.03 Å³/atom. Energy +4.3 meV/atom.
By those neighbours, no two K share an anion; the V polyhedra share corners and edges with one another and form chains; no two Ag share an anion; the Au polyhedra share corners with one another and form isolated groups. All the bonds between cations and anions together form a three-dimensional network.

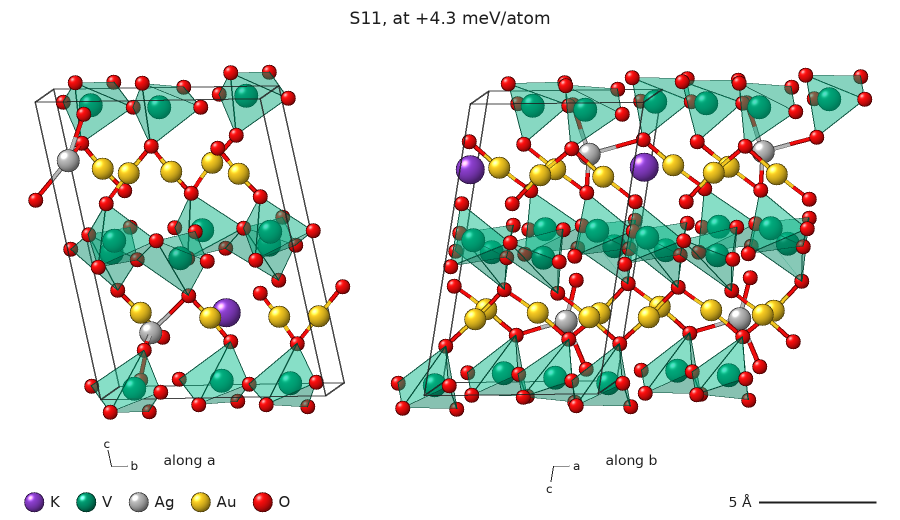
S11, at +4.3 meV/atom, seen along a (left) and along b (right), with its conventional cell outlined. Polyhedra are drawn round V, and the bonds of K are left out.

S12, with 60 atoms in the cell that was calculated:
P1; a 7.527, b 9.722, c 13.247, α 102.5, β 98.1, γ 103.4
K 0.981 0.955 0.748
V 0.546 0.864 0.530
V 0.648 0.818 0.033
V 0.123 0.796 0.467
V 0.033 0.837 0.975
V 0.207 0.531 0.531
V 0.309 0.482 0.032
V 0.783 0.465 0.472
V 0.686 0.506 0.968
V 0.878 0.201 0.536
V 0.975 0.151 0.033
V 0.453 0.127 0.463
V 0.355 0.172 0.967
Ag 0.318 0.215 0.711
Ag 0.042 0.143 0.290
Au 0.500 0.982 0.750
Au 0.481 0.518 0.257
Au 0.136 0.672 0.244
Au 0.199 0.656 0.761
Au 0.803 0.344 0.244
Au 0.862 0.322 0.754
Au 0.802 0.841 0.256
Au 0.471 0.009 0.244
Au 0.534 0.498 0.744
O 0.650 0.777 0.453
O 0.505 0.847 0.946
O 0.048 0.893 0.555
O 0.182 0.812 0.063
O 0.639 0.874 0.659
O 0.287 0.566 0.161
O 0.000 0.782 0.339
O 0.359 0.093 0.836
O 0.344 0.929 0.459
O 0.802 0.702 0.970
O 0.319 0.722 0.526
O 0.874 0.955 0.041
O 0.281 0.432 0.444
O 0.157 0.510 0.948
O 0.692 0.553 0.555
O 0.830 0.470 0.051
O 0.332 0.551 0.661
O 0.940 0.233 0.155
O 0.674 0.455 0.341
O 0.058 0.759 0.851
O 0.006 0.601 0.468
O 0.458 0.368 0.958
O 0.985 0.401 0.542
O 0.535 0.621 0.036
O 0.974 0.116 0.450
O 0.834 0.172 0.939
O 0.356 0.216 0.546
O 0.510 0.144 0.049
O 0.993 0.205 0.662
O 0.615 0.896 0.161
O 0.339 0.120 0.338
O 0.718 0.437 0.837
O 0.677 0.268 0.466
O 0.132 0.034 0.967
O 0.655 0.063 0.532
O 0.206 0.288 0.038
K has 6 O at 2.54–2.90 Å; V has 5 O at 1.58–2.01 Å, not counting any longer bonds; Ag has 3 O at 2.24–2.42 Å; Au has 2 O at 1.97–2.02 Å.
Volume 15.03 Å³/atom. Energy +4.3 meV/atom.
By those neighbours, no two K share an anion; the V polyhedra share corners and edges with one another and form chains; no two Ag share an anion; the Au polyhedra share corners with one another and form isolated groups. All the bonds between cations and anions together form a three-dimensional network.

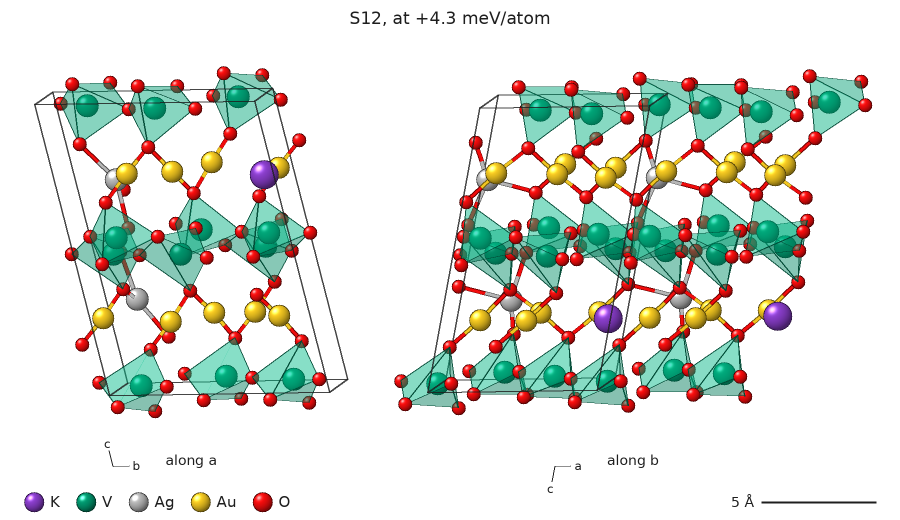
S12, at +4.3 meV/atom, seen along a (left) and along b (right), with its conventional cell outlined. Polyhedra are drawn round V, and the bonds of K are left out.

S13, with 60 atoms in the cell that was calculated:
P1; a 7.523, b 9.746, c 13.140, α 101.6, β 97.9, γ 103.5
K 0.314 0.279 0.738
V 0.542 0.871 0.531
V 0.629 0.809 0.029
V 0.119 0.805 0.472
V 0.013 0.837 0.972
V 0.213 0.543 0.541
V 0.295 0.473 0.029
V 0.790 0.467 0.467
V 0.674 0.501 0.962
V 0.880 0.201 0.527
V 0.970 0.144 0.037
V 0.456 0.132 0.458
V 0.357 0.167 0.975
Ag 0.190 0.295 0.294
Ag 0.645 0.568 0.721
Au 0.524 0.993 0.761
Au 0.482 0.524 0.254
Au 0.131 0.671 0.246
Au 0.192 0.662 0.758
Au 0.811 0.351 0.242
Au 0.867 0.843 0.747
Au 0.829 0.310 0.747
Au 0.792 0.831 0.255
Au 0.461 0.003 0.241
O 0.623 0.770 0.450
O 0.484 0.847 0.947
O 0.029 0.895 0.555
O 0.148 0.787 0.052
O 0.665 0.896 0.662
O 0.276 0.562 0.159
O 0.999 0.785 0.341
O 0.374 0.087 0.850
O 0.339 0.936 0.462
O 0.779 0.697 0.954
O 0.320 0.742 0.545
O 0.859 0.947 0.041
O 0.307 0.457 0.456
O 0.144 0.498 0.943
O 0.690 0.549 0.550
O 0.822 0.471 0.047
O 0.324 0.546 0.668
O 0.940 0.227 0.160
O 0.686 0.470 0.337
O 0.048 0.777 0.840
O 0.012 0.609 0.472
O 0.445 0.362 0.956
O 0.989 0.404 0.538
O 0.519 0.613 0.029
O 0.990 0.124 0.448
O 0.831 0.170 0.944
O 0.378 0.228 0.546
O 0.517 0.152 0.061
O 0.968 0.203 0.656
O 0.597 0.880 0.159
O 0.340 0.126 0.333
O 0.690 0.424 0.833
O 0.683 0.270 0.455
O 0.136 0.031 0.984
O 0.654 0.057 0.517
O 0.199 0.284 0.041
K has 6 O at 2.55–2.91 Å; V has 5 O at 1.58–2.00 Å, not counting any longer bonds; Ag has 3 O at 2.26–2.36 Å; Au has 2 O at 1.97–2.02 Å.
Volume 15.01 Å³/atom. Energy +4.4 meV/atom.
By those neighbours, no two K share an anion; the V polyhedra share corners and edges with one another and form chains; no two Ag share an anion; the Au polyhedra share corners with one another and form isolated groups. All the bonds between cations and anions together form a three-dimensional network.

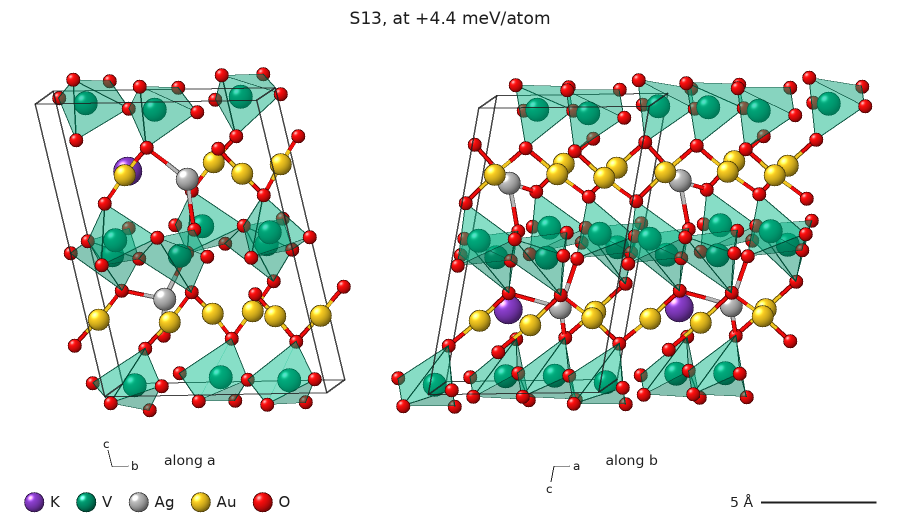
S13, at +4.4 meV/atom, seen along a (left) and along b (right), with its conventional cell outlined. Polyhedra are drawn round V, and the bonds of K are left out.

S14, with 60 atoms in the cell that was calculated:
P1; a 8.362, b 8.380, c 13.514, α 97.1, β 103.1, γ 99.0
K 0.085 0.583 0.626
V 0.958 0.007 0.965
V 0.285 0.225 0.286
V 0.450 0.511 0.463
V 0.781 0.728 0.789
V 0.616 0.678 0.966
V 0.950 0.889 0.284
V 0.122 0.168 0.462
V 0.456 0.390 0.790
V 0.288 0.338 0.965
V 0.615 0.561 0.285
V 0.782 0.844 0.461
V 0.123 0.054 0.787
Ag 0.542 0.042 0.123
Ag 0.394 0.891 0.623
Au 0.724 0.215 0.879
Au 0.803 0.298 0.127
Au 0.194 0.691 0.375
Au 0.645 0.142 0.627
Au 0.364 0.860 0.873
Au 0.870 0.358 0.373
Au 0.023 0.528 0.877
Au 0.108 0.603 0.124
Au 0.545 0.050 0.375
O 0.854 0.162 0.010
O 0.587 0.261 0.747
O 0.770 0.835 0.924
O 0.169 0.277 0.190
O 0.731 0.625 0.063
O 0.134 0.065 0.327
O 0.330 0.647 0.507
O 0.060 0.740 0.243
O 0.274 0.325 0.421
O 0.660 0.781 0.693
O 0.235 0.109 0.558
O 0.630 0.574 0.833
O 0.500 0.818 0.005
O 0.229 0.907 0.741
O 0.406 0.285 0.061
O 0.828 0.942 0.190
O 0.108 0.160 0.920
O 0.802 0.734 0.330
O 0.005 0.304 0.502
O 0.735 0.418 0.244
O 0.933 0.992 0.416
O 0.337 0.438 0.693
O 0.897 0.789 0.556
O 0.430 0.495 0.921
O 0.165 0.475 0.006
O 0.887 0.583 0.749
O 0.316 0.229 0.833
O 0.501 0.614 0.190
O 0.077 0.952 0.058
O 0.469 0.409 0.330
O 0.682 0.002 0.506
O 0.405 0.091 0.244
O 0.592 0.675 0.417
O 0.010 0.114 0.693
O 0.574 0.465 0.558
O 0.969 0.904 0.831
K has 6 O at 2.60–2.90 Å; V has 5 O at 1.58–1.98 Å, not counting any longer bonds; Ag has 4 O at 2.23–2.66 Å; Au has 2 O at 1.99–2.01 Å.
Volume 14.98 Å³/atom. Energy +4.4 meV/atom.
By those neighbours, no two K share an anion; the V polyhedra share corners and edges with one another and form chains; no two Ag share an anion; the Au polyhedra share corners with one another and form isolated groups. All the bonds between cations and anions together form a three-dimensional network.

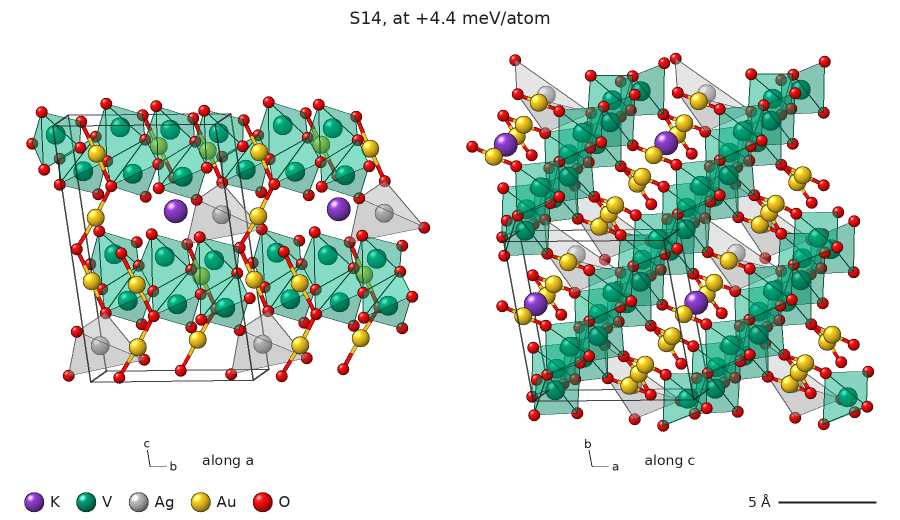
S14, at +4.4 meV/atom, seen along a (left) and along c (right), with its conventional cell outlined. Polyhedra are drawn round V and Ag, and the bonds of K are left out.

S15, with 60 atoms in the cell that was calculated:
P1; a 7.525, b 9.756, c 13.256, α 102.5, β 98.0, γ 103.7
K 0.656 0.616 0.740
V 0.552 0.873 0.532
V 0.646 0.825 0.028
V 0.125 0.798 0.460
V 0.021 0.851 0.957
V 0.217 0.537 0.526
V 0.324 0.495 0.037
V 0.793 0.468 0.462
V 0.710 0.519 0.977
V 0.880 0.208 0.533
V 0.980 0.160 0.028
V 0.456 0.135 0.469
V 0.363 0.185 0.969
Ag 0.155 0.760 0.200
Ag 0.974 0.909 0.714
Au 0.531 0.997 0.753
Au 0.479 0.520 0.254
Au 0.213 0.181 0.746
Au 0.175 0.661 0.745
Au 0.144 0.180 0.254
Au 0.799 0.335 0.241
Au 0.875 0.334 0.764
Au 0.821 0.862 0.254
Au 0.483 0.021 0.243
O 0.654 0.792 0.451
O 0.494 0.848 0.942
O 0.042 0.887 0.550
O 0.173 0.821 0.042
O 0.658 0.878 0.661
O 0.294 0.578 0.161
O 0.012 0.800 0.338
O 0.397 0.119 0.838
O 0.352 0.936 0.458
O 0.795 0.712 0.955
O 0.328 0.731 0.524
O 0.869 0.963 0.026
O 0.317 0.443 0.451
O 0.178 0.523 0.949
O 0.717 0.567 0.548
O 0.871 0.516 0.069
O 0.312 0.551 0.656
O 0.952 0.230 0.159
O 0.669 0.450 0.334
O 0.032 0.772 0.829
O 0.015 0.599 0.451
O 0.488 0.380 0.982
O 0.989 0.400 0.527
O 0.548 0.635 0.037
O 0.964 0.113 0.450
O 0.832 0.197 0.949
O 0.363 0.219 0.553
O 0.496 0.137 0.050
O 0.007 0.231 0.663
O 0.629 0.913 0.158
O 0.345 0.126 0.338
O 0.733 0.433 0.855
O 0.678 0.273 0.465
O 0.126 0.046 0.951
O 0.659 0.075 0.542
O 0.209 0.296 0.037
K has 6 O at 2.53–2.95 Å; V has 5 O at 1.58–1.99 Å, not counting any longer bonds; Ag has 3 O at 2.26–2.32 Å; Au has 2 O at 1.97–2.01 Å.
Volume 15.07 Å³/atom. Energy +4.5 meV/atom.
By those neighbours, no two K share an anion; the V polyhedra share corners and edges with one another and form chains; no two Ag share an anion; the Au polyhedra share corners with one another and form isolated groups. All the bonds between cations and anions together form a three-dimensional network.

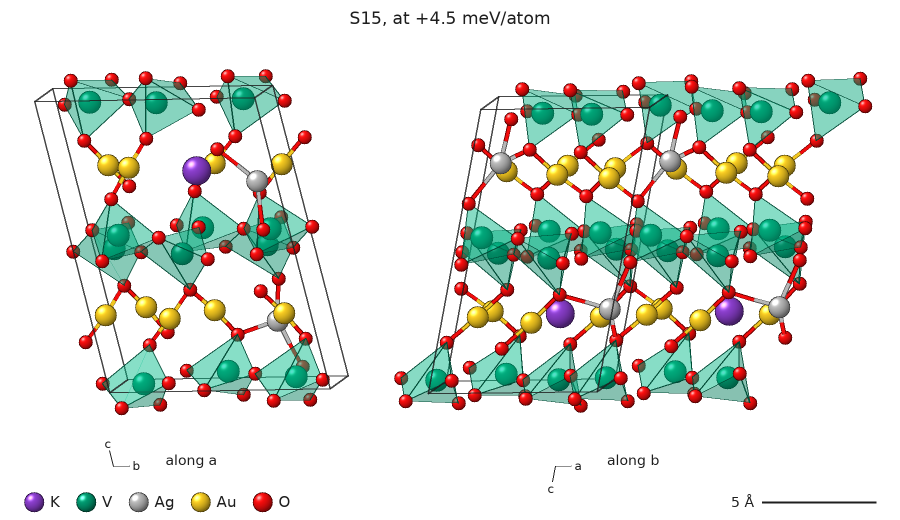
S15, at +4.5 meV/atom, seen along a (left) and along b (right), with its conventional cell outlined. Polyhedra are drawn round V, and the bonds of K are left out.

S297, with 60 atoms in the cell that was calculated:
P1; a 8.602, b 9.437, c 13.295, α 107.5, β 90.2, γ 116.8
K 0.248 0.873 0.943
V 0.260 0.326 0.435
V 0.433 0.679 0.072
V 0.217 0.644 0.615
V 0.422 0.038 0.216
V 0.586 0.964 0.782
V 0.785 0.363 0.381
V 0.550 0.296 0.951
V 0.736 0.686 0.547
V 0.909 0.641 0.099
V 0.106 0.021 0.728
V 0.885 0.982 0.259
V 0.074 0.347 0.906
Ag 0.777 0.190 0.091
Ag 0.222 0.301 0.150
Au 0.615 0.495 0.751
Au 0.690 0.813 0.927
Au 0.953 0.476 0.755
Au 0.048 0.523 0.248
Au 0.996 0.006 0.493
Au 0.286 0.853 0.420
Au 0.369 0.180 0.586
Au 0.619 0.829 0.399
Au 0.702 0.156 0.578
O 0.319 0.405 0.342
O 0.400 0.593 0.163
O 0.426 0.292 0.472
O 0.635 0.707 0.040
O 0.236 0.743 0.529
O 0.337 0.966 0.313
O 0.228 0.456 0.554
O 0.270 0.545 0.954
O 0.380 0.775 0.734
O 0.443 0.885 0.108
O 0.013 0.593 0.646
O 0.286 0.082 0.163
O 0.652 0.049 0.688
O 0.754 0.266 0.469
O 0.747 0.922 0.815
O 0.993 0.408 0.357
O 0.554 0.384 0.859
O 0.679 0.605 0.642
O 0.561 0.098 0.900
O 0.635 0.230 0.260
O 0.721 0.432 0.064
O 0.776 0.557 0.435
O 0.361 0.243 0.993
O 0.567 0.716 0.512
O 0.950 0.711 0.001
O 0.073 0.916 0.807
O 0.091 0.625 0.133
O 0.309 0.060 0.694
O 0.925 0.078 0.172
O 0.020 0.261 0.999
O 0.897 0.793 0.216
O 0.935 0.891 0.604
O 0.054 0.122 0.381
O 0.106 0.215 0.789
O 0.682 0.947 0.290
O 0.900 0.372 0.869
K has 7 O at 2.58–3.05 Å; V has 4 O at 1.60–1.87 Å; Ag has 5 or 6 O at 2.36–2.80 Å; Au has 2 O at 1.96–2.04 Å.
Volume 15.10 Å³/atom. Energy +9.7 meV/atom.
By those neighbours, no two K share an anion; the V polyhedra share corners with one another and form chains; the Ag polyhedra share edges with one another and form isolated groups; no two Au share an anion. All the bonds between cations and anions together form a three-dimensional network.

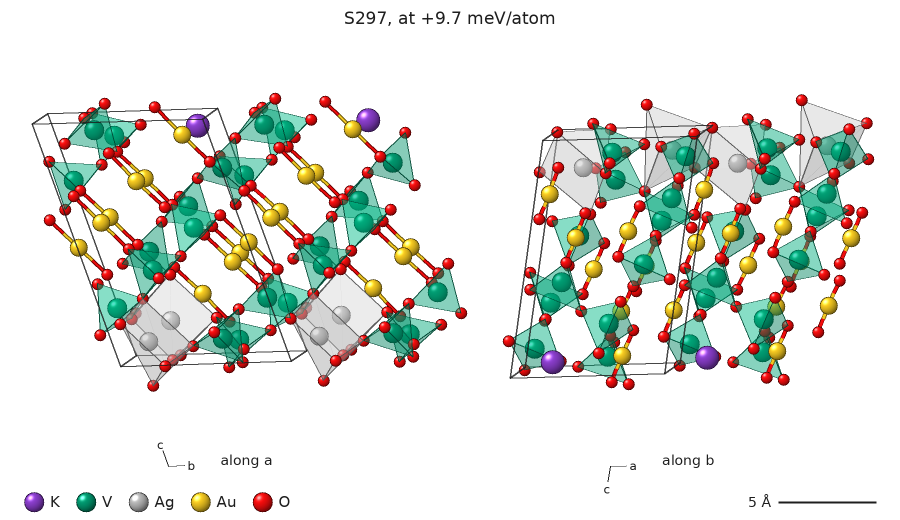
S297, at +9.7 meV/atom, seen along a (left) and along b (right), with its conventional cell outlined. Polyhedra are drawn round V and Ag, and the bonds of K are left out.

S374, with 60 atoms in the cell that was calculated:
P1; a 8.631, b 9.462, c 13.234, α 72.0, β 89.3, γ 63.1
K 0.880 0.619 0.196
V 0.195 0.811 0.798
V 0.824 0.131 0.633
V 0.997 0.202 0.203
V 0.980 0.855 0.349
V 0.528 0.147 0.154
V 0.159 0.489 0.974
V 0.338 0.512 0.510
V 0.307 0.182 0.684
V 0.857 0.461 0.466
V 0.494 0.818 0.321
V 0.677 0.852 0.869
V 0.630 0.530 0.035
Ag 0.324 0.198 0.402
Ag 0.658 0.308 0.344
Au 0.414 0.165 0.922
Au 0.721 0.973 0.498
Au 0.704 0.341 0.829
Au 0.449 0.662 0.651
Au 0.049 0.337 0.832
Au 0.800 0.649 0.670
Au 0.787 0.013 0.005
Au 0.372 0.683 0.177
Au 0.132 0.008 0.000
O 0.177 0.898 0.891
O 0.393 0.777 0.761
O 0.098 0.585 0.059
O 0.025 0.943 0.686
O 0.129 0.259 0.244
O 0.198 0.614 0.854
O 0.965 0.062 0.315
O 0.663 0.082 0.611
O 0.786 0.397 0.154
O 0.082 0.120 0.108
O 0.779 0.876 0.380
O 0.653 0.447 0.940
O 0.491 0.236 0.246
O 0.726 0.124 0.119
O 0.440 0.906 0.412
O 0.360 0.283 0.034
O 0.505 0.549 0.540
O 0.527 0.952 0.202
O 0.312 0.376 0.630
O 0.992 0.454 0.943
O 0.138 0.702 0.465
O 0.397 0.417 0.421
O 0.108 0.218 0.722
O 0.010 0.788 0.249
O 0.866 0.535 0.563
O 0.037 0.420 0.413
O 0.758 0.228 0.721
O 0.685 0.613 0.357
O 0.838 0.896 0.895
O 0.838 0.267 0.510
O 0.647 0.722 0.989
O 0.319 0.795 0.288
O 0.473 0.048 0.810
O 0.736 0.761 0.778
O 0.429 0.569 0.067
O 0.327 0.097 0.593
K has 7 O at 2.58–3.04 Å; V has 4 O at 1.60–1.89 Å; Ag has 5 or 6 O at 2.38–2.79 Å; Au has 2 O at 1.96–2.05 Å.
Volume 15.11 Å³/atom. Energy +10.6 meV/atom.
By those neighbours, no two K share an anion; the V polyhedra share corners with one another and form chains; the Ag polyhedra share edges with one another and form isolated groups; no two Au share an anion. All the bonds between cations and anions together form a three-dimensional network.

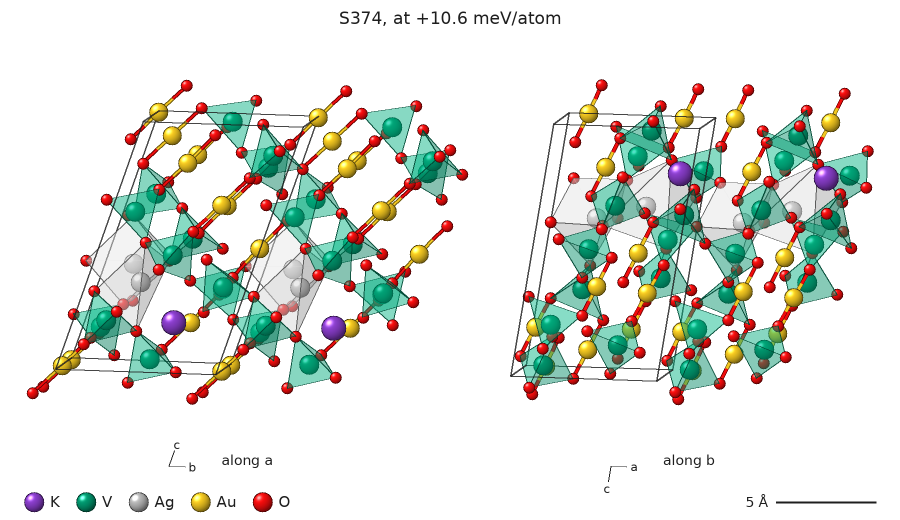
S374, at +10.6 meV/atom, seen along a (left) and along b (right), with its conventional cell outlined. Polyhedra are drawn round V and Ag, and the bonds of K are left out.

S420, with 60 atoms in the cell that was calculated:
P1; a 8.892, b 9.462, c 13.355, α 71.6, β 89.7, γ 62.1
K 0.498 0.364 0.817
V 0.001 0.195 0.199
V 0.965 0.874 0.371
V 0.191 0.796 0.802
V 0.834 0.149 0.650
V 0.672 0.855 0.848
V 0.659 0.506 0.008
V 0.856 0.492 0.488
V 0.496 0.804 0.300
V 0.319 0.536 0.536
V 0.300 0.194 0.695
V 0.527 0.138 0.135
V 0.164 0.469 0.973
Ag 0.575 0.708 0.648
Ag 0.974 0.684 0.665
Au 0.362 0.022 0.484
Au 0.707 0.023 0.505
Au 0.064 0.672 0.172
Au 0.096 0.359 0.338
Au 0.412 0.637 0.148
Au 0.439 0.342 0.334
Au 0.789 0.982 0.000
Au 0.055 0.315 0.844
Au 0.129 0.979 0.009
O 0.083 0.083 0.120
O 0.147 0.250 0.226
O 0.705 0.413 0.921
O 0.967 0.069 0.319
O 0.378 0.742 0.764
O 0.806 0.381 0.134
O 0.024 0.939 0.689
O 0.766 0.908 0.396
O 0.178 0.599 0.848
O 0.177 0.877 0.897
O 0.659 0.132 0.617
O 0.116 0.564 0.062
O 0.728 0.774 0.753
O 0.839 0.877 0.886
O 0.332 0.116 0.598
O 0.641 0.715 0.957
O 0.048 0.463 0.453
O 0.474 0.060 0.804
O 0.693 0.624 0.371
O 0.462 0.531 0.034
O 0.860 0.295 0.537
O 0.826 0.581 0.580
O 0.364 0.743 0.261
O 0.790 0.222 0.746
O 0.385 0.453 0.442
O 0.468 0.562 0.584
O 0.007 0.781 0.281
O 0.279 0.401 0.652
O 0.724 0.103 0.106
O 0.120 0.738 0.491
O 0.366 0.274 0.017
O 0.113 0.207 0.732
O 0.529 0.940 0.187
O 0.492 0.230 0.226
O 0.002 0.430 0.953
O 0.393 0.908 0.380
K has 8 O at 2.61–3.05 Å; V has 4 O at 1.61–1.83 Å; Ag has 4 or 6 O at 2.31–2.83 Å; Au has 2 O at 1.95–2.02 Å.
Volume 15.48 Å³/atom. Energy +11.2 meV/atom.
By those neighbours, no two K share an anion; the V polyhedra share corners with one another and form chains; the Ag polyhedra share edges with one another and form isolated groups; no two Au share an anion. All the bonds between cations and anions together form a three-dimensional network.

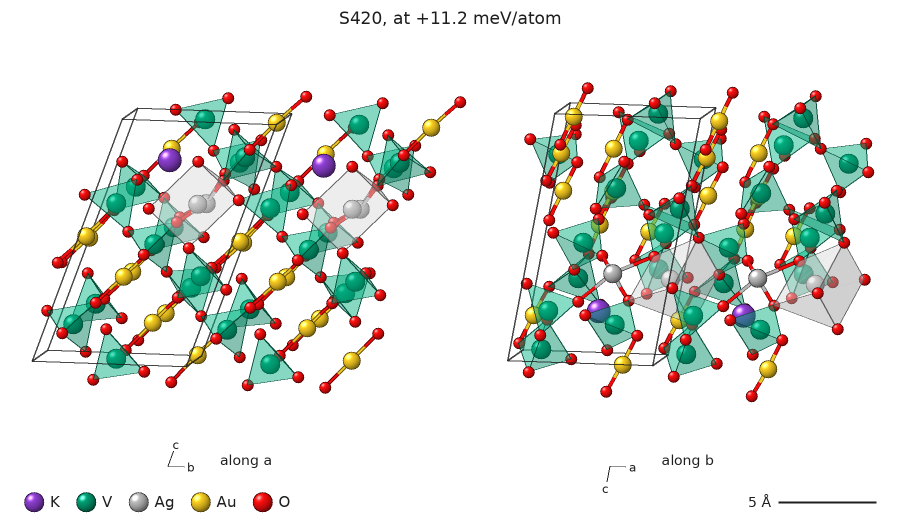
S420, at +11.2 meV/atom, seen along a (left) and along b (right), with its conventional cell outlined. Polyhedra are drawn round V and Ag where four to nine neighbours enclose it, and the bonds of K are left out.

The lowest state's formation energy from the elements is -1.604 eV per atom. It lies at +94.5 meV/atom against the lowest mixture of the competing phases that were tried. At 0 K in this potential, KV12Ag2Au9O36 is unstable against decomposition into K2V8O21, V2O5, V3AgO8, Au2O3 and Au. In this potential, at 100, 200, 300, 450 and 600 K KV12Ag2Au9O36 is unstable, and would split into Au, K2V8O21, V2O5, V3AgO8 and O2 gas; at 750 K it is unstable, and would split into Au, KV3O8, V2O5, V3AgO8 and O2 gas; at 900 K it is unstable, and would split into Au, KV3O8, V12Ag5O32, V6AgO15 and O2 gas.
